# Phonon polaritons: Sr6Eu3Mn2CoCl24, polymorph S943

The nominal charges in Sr6Eu3Mn2CoCl24 are Sr +2, Eu +2, Mn +2, Co +2 and Cl -1.

The modes are from r²SCAN+rVV10 with a Hubbard U of 4.06 eV on Co, 2.63 eV on Eu and 2.85 eV on Mn, and the response to a field from HSE06, in our DFT code. The log of the vibrations tells of the spins and the U.

Light and a polar vibration of the same frequency mix into a phonon polariton. Its wave vector is k = 2πν√ε(ν), where ε(ν) is ε∞ plus each mode's S/(ν₀² − ν²). The strengths S follow from the Born charges and the modes, and are printed in the log of the infrared spectrum.

With ε∞ of 3.135, 3.109 and 3.124 along x, y and z, and without damping, these give the following. A dash marks a negative permittivity, at which no wave travels. Only the diagonal is used, which is approximate in a crystal of this low symmetry.

| cm⁻¹ | ε xx | ε yy | ε zz | k/2π along x, y, z's fields (cm⁻¹) |
| --- | --- | --- | --- | --- |
| 5.4 | 9.80 | 8.88 | 11.67 | 17 16 18 |
| 10.4 | 9.91 | 8.94 | 11.84 | 33 31 36 |
| 15.4 | 10.15 | 9.06 | 12.16 | 49 46 54 |
| 20.4 | 10.81 | 9.27 | 12.81 | 67 62 73 |
| 25.4 | 7.41 | 9.22 | 12.08 | 69 77 88 |
| 30.4 | 10.26 | 10.01 | 15.33 | 97 96 119 |
| 35.4 | 9.35 | 8.93 | 8.53 | 108 106 103 |
| 40.4 | 10.76 | 10.35 | 14.57 | 133 130 154 |
| 45.4 | 12.09 | 17.19 | 104.45 | 158 188 464 |
| 50.4 | -111.86 | -231.56 | -370.23 | – – – |
| 55.4 | 15.22 | 5.65 | 1.15 | 216 132 59 |
| 60.4 | 2.82 | 9.28 | 15.71 | 101 184 239 |
| 65.4 | 10.93 | 13.91 | 7.98 | 216 244 185 |
| 70.4 | 6.13 | 14.58 | -23.12 | 174 269 – |
| 75.4 | 11.32 | 9.41 | 4.64 | 254 231 162 |
| 80.4 | 16.06 | -26.29 | -10.36 | 322 – – |
| 85.4 | 13.34 | 15.80 | 9.16 | 312 339 259 |
| 90.4 | -19.76 | -28.55 | 3.18 | – – 161 |
| 95.4 | 33.93 | 9.12 | 12.21 | 556 288 333 |
| 100.4 | 13.97 | 2.63 | 10.96 | 375 163 332 |
| 105.4 | -27.87 | 15.88 | 35.21 | – 420 625 |
| 110.4 | 14.39 | 9.41 | 43.27 | 419 339 726 |
| 115.4 | 3.61 | 4.30 | 4.63 | 219 239 248 |
| 120.4 | 8.63 | 7.05 | -0.05 | 354 320 – |
| 125.4 | -2.07 | 5.37 | 22.47 | – 290 594 |
| 130.4 | -1.01 | 3.06 | -32.12 | – 228 – |
| 135.4 | 6.59 | 8.21 | -3.90 | 348 388 – |
| 140.4 | 9.45 | 9.11 | 11.20 | 432 424 470 |
| 145.4 | 15.16 | 9.91 | -8.39 | 566 458 – |
| 150.4 | 19.84 | 26.10 | 18.52 | 670 768 647 |
| 155.4 | 6.53 | 9.69 | 1.07 | 397 484 160 |
| 160.4 | -10.20 | 0.55 | 7.57 | – 119 441 |
| 165.4 | -0.68 | -2.20 | -11.77 | – – – |
| 170.4 | -0.30 | -10.47 | 8.76 | – – 504 |
| 175.4 | 11.02 | -2.95 | 4.88 | 582 – 388 |
| 180.4 | 22.81 | 10.95 | 3.21 | 862 597 323 |
| 185.4 | -1.63 | -3.29 | 1.31 | – – 212 |
| 190.4 | -3.12 | -2.38 | -2.36 | – – – |
| 195.4 | -3.22 | 2.61 | -6.08 | – 316 – |
| 200.4 | -0.73 | 14.48 | -2.36 | – 763 – |
| 205.4 | -7.56 | -1.37 | -2.13 | – – – |
| 210.4 | -0.11 | 9.02 | -0.51 | – 632 – |
| 215.4 | 1.51 | 3.92 | 0.75 | 264 427 186 |
| 220.4 | 0.26 | 44.69 | 4.89 | 112 1473 487 |
| 225.4 | 0.30 | -6.21 | -0.60 | 124 – – |
| 230.4 | 0.82 | 0.09 | 5.32 | 209 70 531 |
| 235.4 | 1.25 | -1.95 | 0.34 | 263 – 137 |
| 240.4 | 1.35 | -0.98 | -0.29 | 279 – – |
| 245.4 | 1.72 | 4.76 | 0.74 | 322 535 211 |
| 250.4 | 2.12 | -0.30 | 1.44 | 364 – 301 |
| 255.4 | 2.66 | 1.48 | 2.20 | 417 311 379 |
| 260.4 | 0.49 | -16.41 | 0.93 | 181 – 251 |
| 265.4 | 4.07 | -0.70 | 5.29 | 535 – 610 |
| 270.4 | 23.21 | -1.61 | -33.27 | 1303 – – |
| 275.4 | 0.21 | 0.01 | -2.37 | 127 30 – |
| 280.4 | 0.61 | -0.03 | -0.53 | 219 – – |
| 285.4 | 28.21 | 0.45 | 1.26 | 1516 192 320 |
| 290.4 | 0.17 | 0.71 | 0.51 | 120 246 207 |
| 295.4 | 0.97 | 0.91 | 0.80 | 291 282 265 |
| 300.4 | 1.35 | 1.07 | 1.02 | 349 310 303 |
| 305.4 | 1.62 | 1.20 | 1.18 | 389 335 332 |
| 310.4 | 1.84 | 1.32 | 1.31 | 421 356 356 |
| 315.4 | 2.06 | 1.42 | 1.43 | 453 376 377 |
| 320.4 | 2.30 | 1.51 | 1.53 | 486 394 396 |
| 325.4 | 2.63 | 1.60 | 1.61 | 527 411 413 |
| 330.4 | 3.22 | 1.67 | 1.69 | 593 428 430 |
| 335.4 | 5.29 | 1.76 | 1.77 | 772 445 446 |
| 340.4 | -5.79 | 1.72 | 1.80 | – 446 457 |
| 345.4 | 0.20 | 1.83 | 1.87 | 155 467 473 |
| 350.4 | 1.04 | 1.89 | 1.93 | 357 482 486 |
| 355.4 | 1.39 | 1.94 | 1.98 | 419 495 500 |
| 360.4 | 1.60 | 1.99 | 2.02 | 456 508 512 |
| 365.4 | 1.74 | 2.03 | 2.06 | 482 521 525 |
| 370.4 | 1.85 | 2.07 | 2.10 | 504 533 537 |
| 375.4 | 1.94 | 2.11 | 2.14 | 522 545 549 |
| 380.4 | 2.01 | 2.15 | 2.17 | 539 557 561 |
| 385.4 | 2.07 | 2.18 | 2.21 | 554 569 572 |
| 390.4 | 2.12 | 2.21 | 2.24 | 568 581 584 |
| 395.4 | 2.17 | 2.24 | 2.27 | 582 592 595 |
| 400.4 | 2.21 | 2.27 | 2.29 | 595 603 606 |
| 405.4 | 2.24 | 2.30 | 2.32 | 607 614 617 |
| 410.4 | 2.28 | 2.32 | 2.34 | 620 625 628 |
| 415.4 | 2.31 | 2.34 | 2.37 | 632 636 639 |
| 420.4 | 2.34 | 2.37 | 2.39 | 643 647 650 |
| 425.4 | 2.37 | 2.39 | 2.41 | 655 658 660 |
| 430.4 | 2.39 | 2.41 | 2.43 | 666 668 671 |

Where some of the whole tensor's principal values are negative and others positive the crystal is hyperbolic, and guides light on cones. These are the ranges over which the number of negative values stays the same, leaving out those narrower than 3 cm⁻¹:

| From (cm⁻¹) | To (cm⁻¹) | Signs |
| --- | --- | --- |
| 90 | 93 | one principal value negative |
| 98 | 101 | one principal value negative |
| 131 | 134 | one principal value negative |
| 151 | 155 | two negative |
| 182 | 185 | all three negative |
| 198 | 201 | two negative |
| 208 | 211 | two negative |
| 227 | 231 | one principal value negative |
| 233 | 237 | one principal value negative |
| 239 | 243 | one principal value negative |
| 246 | 255 | one principal value negative |
| 260 | 270 | one principal value negative |
| 278 | 282 | two negative |
| 286 | 290 | one principal value negative |
| 339 | 345 | one principal value negative |

A flat face binds a surface polariton near where ε rises through −1, and a small sphere resonates where it rises through −2. Taking each axis as if it were isotropic, and leaving out crossings that lie within 1 cm⁻¹ of a mode with strength along that axis:

| Axis | ε = −1 (cm⁻¹) | ε = −2 (cm⁻¹) |
| --- | --- | --- |
| x | 60, 115, 168, 179, 274, 279, 288, 343 | 60, 125, 154, 167, 179, 196, 274, 287, 342 |
| y | 89, 92, 99, 160, 179, 188, 202, 230, 236, 240, 249, 265, 273 | 92, 99, 160, 179, 202, 229, 235, 247, 263 |
| z | 114, 168, 175, 180, 194, 202, 209, 278 | 114, 167, 175, 180, 276 |

With a break of under 0.5 cm⁻¹ taken as none, the widest band in which ε is under −1 is 180.9–191.8 cm⁻¹ along x, 220.9–230.0 cm⁻¹ along y and 181.6–191.4 cm⁻¹ along z. Such a band can end within 1 cm⁻¹ of a mode, and so at a crossing that the table leaves out.

Along x the end at 191.8 cm⁻¹ is only a weak mode's break. With breaks of under 2 cm⁻¹ passed over, as a little damping would close them, the band goes on to 200 cm⁻¹.

Along y the end at 230.0 cm⁻¹ is only a weak mode's break. With breaks of under 2 cm⁻¹ passed over, as a little damping would close them, the band goes on to 240.4 cm⁻¹.

Along z the end at 191.4 cm⁻¹ is only a weak mode's break. With breaks of under 2 cm⁻¹ passed over, as a little damping would close them, the band goes on to 202 cm⁻¹.

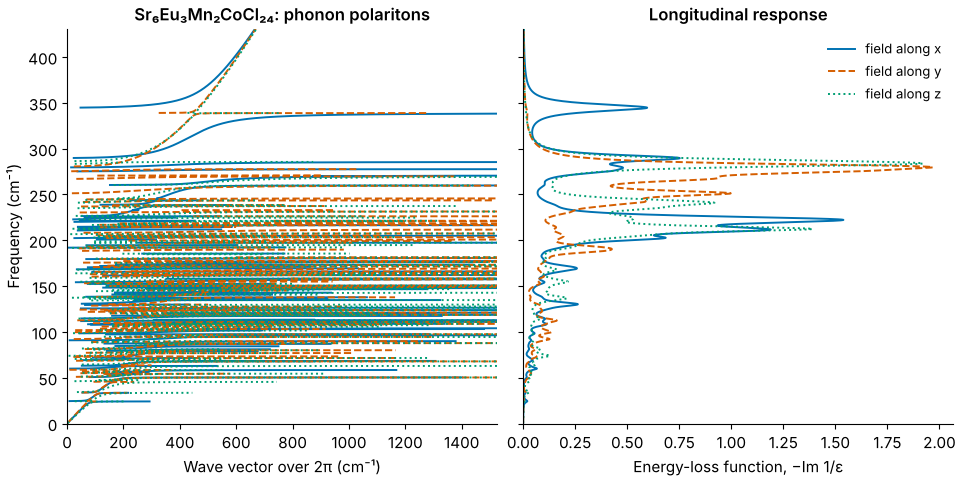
Left: the dispersion of light in polymorph S943 of Sr6Eu3Mn2CoCl24, without damping, for a field along each Cartesian axis. No wave travels where a curve is missing. Right: the energy-loss function with the assumed widths, which peaks at the longitudinal frequencies.

The widest ranges over which it is hyperbolic without a break, on a grid with steps of 0.07 cm⁻¹, are 217–231, 202–215 and 272–284 cm⁻¹.
